# Thermoelectric transport: Rb2Sr2AsN, polymorph S1

The bands are VASP's, in r²SCAN, with a Hubbard U where the polymorph has one.

The nominal charges in Rb2Sr2AsN are Rb +1, Sr +2, As -3 and N -3.

## Thermoelectric transport in Rb2Sr2AsN (S1)

The values are those of state S1, which stands for the polymorph. The bands, and any rates of scattering, are those of the calculation of the carriers.

### From the bands alone

The Seebeck coefficient S is the mean entropy that a carrier takes with it, over its charge. It depends on how the time between collisions changes with energy, and not on its size, so with few carriers, all of one kind, the bands nearly settle it. Rigid bands are filled to each doping. Two simple models show how much it hangs on the scattering: one time for all carriers, and a rate in proportion to the density of states, as sound waves give. σ/τ is the conductivity for each second of that one time. A mean S is tr(σS)/tr σ, in which each direction counts by its conductivity, so off-diagonal terms can put it outside the three entries shown. The second model's rate can turn the sign of S, which is that model's doing and no prediction. Where heat excites about as many carriers as the doping gives, electrons and holes cancel in S, which then hangs on the gap and on the ratio of their times.

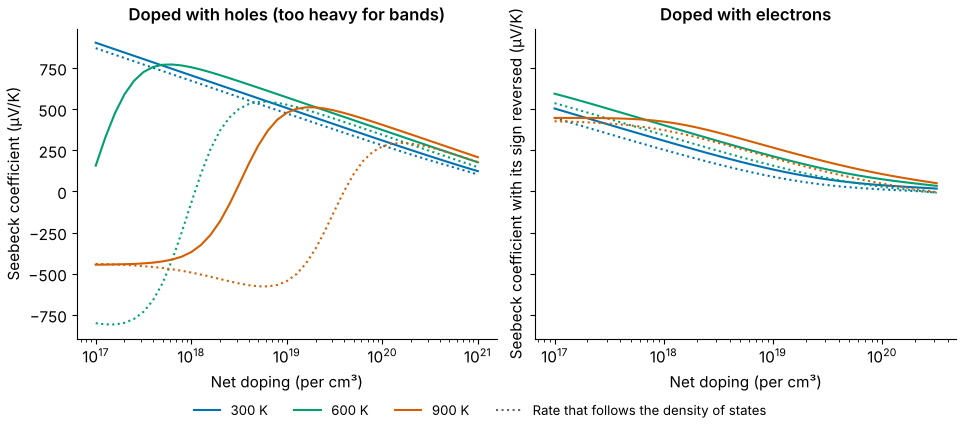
The Seebeck coefficient of Rb2Sr2AsN (S1) from its bands alone, for grains side by side. Solid lines give every carrier the same time between collisions, and dotted ones a rate of scattering in proportion to the density of states. Where the carriers are too heavy for bands, the values are only formal.

With holes, which are too heavy for band transport, so that these are formal values, BoltzTraP2's sums give the following, with S in μV/K:

| T (K) | Net doping per cm³ | Fermi level into the band (eV) | S xx | S yy | S zz | Mean S | Mean S in the second model | σ/τ (S/(m s)) |
| --- | --- | --- | --- | --- | --- | --- | --- | --- |
| 300 | 10¹⁷ | −0.215 | +884 | +919 | +874 | +903 | +870 | 6.36×10¹⁴ |
| 300 | 3×10¹⁷ | −0.187 | +789 | +825 | +779 | +809 | +776 | 1.91×10¹⁵ |
| 300 | 10¹⁸ | −0.156 | +686 | +721 | +676 | +705 | +672 | 6.36×10¹⁵ |
| 300 | 3×10¹⁸ | −0.128 | +591 | +626 | +581 | +610 | +577 | 1.91×10¹⁶ |
| 300 | 10¹⁹ | −0.096 | +487 | +523 | +477 | +507 | +474 | 6.35×10¹⁶ |
| 300 | 3×10¹⁹ | −0.067 | +393 | +429 | +383 | +412 | +380 | 1.90×10¹⁷ |
| 300 | 10²⁰ | −0.035 | +289 | +326 | +281 | +310 | +280 | 6.24×10¹⁷ |
| 300 | 3×10²⁰ | −0.002 | +194 | +236 | +191 | +218 | +193 | 1.80×10¹⁸ |
| 300 | 10²¹ | +0.045 | +91 | +142 | +118 | +124 | +103 | 5.43×10¹⁸ |
| 600 | 10¹⁷ | −0.481 | +50 | +520 | −616 | +157 | −800 | 8.86×10¹⁴ |
| 600 | 3×10¹⁷ | −0.426 | +648 | +817 | +105 | +715 | −742 | 1.58×10¹⁵ |
| 600 | 10¹⁸ | −0.364 | +715 | +777 | +691 | +754 | −69 | 4.84×10¹⁵ |
| 600 | 3×10¹⁸ | −0.307 | +638 | +689 | +704 | +674 | +492 | 1.44×10¹⁶ |
| 600 | 10¹⁹ | −0.245 | +536 | +586 | +613 | +571 | +527 | 4.79×10¹⁶ |
| 600 | 3×10¹⁹ | −0.187 | +442 | +491 | +520 | +477 | +446 | 1.44×10¹⁷ |
| 600 | 10²⁰ | −0.124 | +338 | +387 | +418 | +373 | +344 | 4.75×10¹⁷ |
| 600 | 3×10²⁰ | −0.064 | +243 | +293 | +329 | +279 | +250 | 1.40×10¹⁸ |
| 600 | 10²¹ | +0.010 | +137 | +189 | +241 | +177 | +148 | 4.33×10¹⁸ |
| 900 | 10¹⁷ | −0.619 | −465 | −362 | −493 | −445 | −440 | 5.75×10¹⁶ |
| 900 | 3×10¹⁷ | −0.607 | −464 | −331 | −502 | −437 | −452 | 5.02×10¹⁶ |
| 900 | 10¹⁸ | −0.570 | −424 | −162 | −519 | −368 | −492 | 3.40×10¹⁶ |
| 900 | 3×10¹⁸ | −0.503 | −117 | +311 | −441 | +15 | −555 | 2.39×10¹⁶ |
| 900 | 10¹⁹ | −0.412 | +399 | +557 | +126 | +478 | −544 | 4.09×10¹⁶ |
| 900 | 3×10¹⁹ | −0.327 | +456 | +510 | +485 | +495 | −144 | 1.12×10¹⁷ |
| 900 | 10²⁰ | −0.233 | +372 | +412 | +467 | +405 | +274 | 3.66×10¹⁷ |
| 900 | 3×10²⁰ | −0.145 | +279 | +318 | +382 | +312 | +271 | 1.08×10¹⁸ |
| 900 | 10²¹ | −0.041 | +176 | +213 | +283 | +208 | +179 | 3.38×10¹⁸ |

With four different tenths of the k-points left out of the fit, the mean S at 300 K and 10¹⁹ holes per cm³ is +507.0, +506.7, +507.1 and +506.6.

With electrons, BoltzTraP2's sums give the following, with S in μV/K:

| T (K) | Net doping per cm³ | Fermi level into the band (eV) | S xx | S yy | S zz | Mean S | Mean S in the second model | σ/τ (S/(m s)) |
| --- | --- | --- | --- | --- | --- | --- | --- | --- |
| 300 | 10¹⁷ | −0.087 | −504 | −503 | −505 | −504 | −447 | 1.14×10¹⁶ |
| 300 | 3×10¹⁷ | −0.058 | −410 | −409 | −411 | −410 | −353 | 3.42×10¹⁶ |
| 300 | 10¹⁸ | −0.024 | −309 | −307 | −310 | −308 | −253 | 1.13×10¹⁷ |
| 300 | 3×10¹⁸ | +0.010 | −220 | −218 | −221 | −220 | −168 | 3.36×10¹⁷ |
| 300 | 10¹⁹ | +0.060 | −134 | −133 | −135 | −134 | −90 | 1.08×10¹⁸ |
| 300 | 3×10¹⁹ | +0.133 | −76 | −75 | −76 | −75 | −41 | 2.96×10¹⁸ |
| 300 | 10²⁰ | +0.273 | −39 | −37 | −38 | −38 | −13 | 8.19×10¹⁸ |
| 300 | 3×10²⁰ | +0.484 | −22 | −20 | −13 | −18 | +5 | 1.80×10¹⁹ |
| 600 | 10¹⁷ | −0.230 | −595 | −588 | −598 | −594 | −537 | 1.07×10¹⁶ |
| 600 | 3×10¹⁷ | −0.175 | −506 | −503 | −506 | −505 | −445 | 3.09×10¹⁶ |
| 600 | 10¹⁸ | −0.111 | −403 | −401 | −404 | −403 | −343 | 1.02×10¹⁷ |
| 600 | 3×10¹⁸ | −0.051 | −311 | −309 | −311 | −310 | −251 | 3.04×10¹⁷ |
| 600 | 10¹⁹ | +0.024 | −215 | −212 | −215 | −214 | −157 | 9.88×10¹⁷ |
| 600 | 3×10¹⁹ | +0.112 | −138 | −136 | −137 | −137 | −85 | 2.78×10¹⁸ |
| 600 | 10²⁰ | +0.261 | −76 | −74 | −73 | −74 | −29 | 7.88×10¹⁸ |
| 600 | 3×10²⁰ | +0.473 | −44 | −41 | −21 | −36 | +6 | 1.73×10¹⁹ |
| 900 | 10¹⁷ | −0.251 | −463 | −384 | −482 | −447 | −426 | 6.63×10¹⁶ |
| 900 | 3×10¹⁷ | −0.239 | −457 | −397 | −471 | −445 | −414 | 7.66×10¹⁶ |
| 900 | 10¹⁸ | −0.201 | −430 | −404 | −434 | −424 | −373 | 1.22×10¹⁷ |
| 900 | 3×10¹⁸ | −0.131 | −364 | −357 | −362 | −361 | −299 | 2.87×10¹⁷ |
| 900 | 10¹⁹ | −0.032 | −269 | −265 | −265 | −267 | −204 | 9.02×10¹⁷ |
| 900 | 3×10¹⁹ | +0.077 | −186 | −182 | −180 | −183 | −122 | 2.56×10¹⁸ |
| 900 | 10²⁰ | +0.239 | −111 | −107 | −100 | −106 | −48 | 7.39×10¹⁸ |
| 900 | 3×10²⁰ | +0.456 | −65 | −60 | −30 | −53 | +2 | 1.63×10¹⁹ |

With four different tenths of the k-points left out of the fit, the mean S at 300 K and 10¹⁹ electrons per cm³ is −133.9, −133.7, −133.6 and −133.7.

### Limits

The error bar on a Seebeck coefficient from the bands alone is its largest change when a tenth of the k-points is left out of the fit. That covers the sampling alone, and not the functional or the model. At the edges HSE06 makes the holes 0.99 times as heavy and the electrons 0.94 times as heavy as r²SCAN does. The mobilities rest on r²SCAN's masses, and where polar phonons rule they go about as the mass to the power −3/2. Spin–orbit coupling is left out of S1, though heavy elements make up much of a band edge in the run that relaxed the cell, so that side's mass is uncertain. No power factor is given. The least direct gap is under 0.5 eV in the r²SCAN+rVV10 run that relaxed the cell, so the lightest mass is probably too small. The holes are so heavy that they may hop, and the Seebeck coefficient of a band then doesn't apply. The bands are taken as rigid, and as they are at 0 K. Whether the crystal can be doped so far, or survives these temperatures, isn't decided here.
